# The electronic properties of each polymorph of NaZn2AsSe

The nominal charges in NaZn2AsSe are Na +1, Zn +2, As -3 and Se -2. A search with a learned interatomic potential found its low states, of which a few were chosen to stand for the rest. The states were relaxed in DFT (VASP 6.6.1, r²SCAN+rVV10, PAW, a cutoff of 600 eV, no spin-orbit coupling and no U), keeping their symmetry. They were picked by the potential's energies, as the lowest states of the close polymorphs and of some unlike ones, with samples of the orderings, so some low states are left out. The relaxations used a coarser k-mesh than the final energies and bands. A structure is given by its space group, its conventional cell in Å and degrees, and one atom of each site, with its Wyckoff position and fractional coordinates. Wave vectors and meshes refer to the primitive cell that was calculated, which isn't always the one printed. An atom's neighbours are those within 1.2 times the distance of its nearest, with each distance scaled by the two atoms' covalent radii, and any within the sum of those radii.

The states, with their space group (at a looser tolerance than in the listed structures), their energy in meV per atom above the lowest in DFT and in the learned potential, their volume in Å³/atom, and their r²SCAN+rVV10 gap in eV:
S4 (an ordered state of polymorph F1), P-3m1: 0.0, +0.2, 21.06, 0.87 (1.59 in the hybrid)
S2 (one ordering of polymorph F1), P3m1: +0.7, +0.1, 21.07, 0.84 (1.55 in the hybrid)
F1-1 (one ordering of polymorph F1), C2/m: +1.2, 0.0, 20.95, 1.45 (2.21 in the hybrid)
F3-1 (one ordering of polymorph F3), Cm: +2.6, +5.6, 21.08, 0.80 (1.52 in the hybrid)
F1-4 (an ordering of polymorph F1), P-1: +3.2, +1.5, 20.85, 1.49 (2.31 in the hybrid)
F2-56 (an ordering of polymorph F2), Cm: +3.7, +7.8, 21.04, 0.75 (1.49 in the hybrid)
S19 (an ordering of polymorph F1), Cm: +3.9, +1.6, 20.98, 1.33 (2.06 in the hybrid)
F3-9 (an ordering of polymorph F3), P1: +4.0, +6.7, 21.09, 0.90 (1.63 in the hybrid)
F3-6 (an ordered state), Cm: +4.2, +6.4, 21.12, 0.72 (1.44 in the hybrid)
F1-18 (an ordering of polymorph F1), P1: +4.2, +2.7, 20.90, 1.38 (2.15 in the hybrid)
F2-37 (an ordering of polymorph F2), Cm: +4.4, +6.8, 21.14, 0.77 (1.50 in the hybrid)
F2-1 (an ordered state), Cm: +4.5, +5.4, 21.12, 0.72 (1.44 in the hybrid)
F2-2 (an ordered state), Cm: +4.6, +5.6, 21.18, 0.71 (1.43 in the hybrid)
F2-32 (an ordering of polymorph F2), R3m: +4.6, +6.5, 21.17, 0.77 (1.50 in the hybrid)
F2-17 (an ordering of polymorph F2), P1: +4.6, +6.1, 21.21, 0.80 (1.54 in the hybrid)
F3-43 (an ordering of polymorph F3), P1: +4.7, +8.0, 21.08, 0.94 (1.68 in the hybrid)
S233 (an ordered state), P63mc: +4.8, +9.1, 21.18, 1.01 (1.73 in the hybrid)
F1-61 (an ordering of polymorph F1), P1: +5.4, +4.4, 20.94, 1.25 (2.05 in the hybrid)
F3-48 (an ordering of polymorph F3), P1: +6.0, +8.8, 21.01, 0.97 (1.73 in the hybrid)
F1-142 (an ordering of polymorph F1), P1: +7.5, +6.5, 20.95, 1.07 (1.83 in the hybrid)
F1-144 (an ordering of polymorph F1), P1: +7.8, +6.5, 20.91, 1.28 (2.08 in the hybrid)
S306 (an ordered state), R3m: +9.0, +11.4, 21.21, 0.86 (1.59 in the hybrid)
F1-358 (an ordering of polymorph F1), P1: +10.1, +9.3, 20.96, 1.06 (1.82 in the hybrid)
S325 (an ordered state), R3m: +12.2, +12.7, 21.26, 0.80 (1.53 in the hybrid)
S346-a (an ordered state of polymorph S346), R3m: +12.9, +14.4, 21.30, 0.89 (1.60 in the hybrid)
F1-SQS (a special quasirandom structure of polymorph F1), P1: +17.1, +16.2, 20.99, 1.02 (1.78 in the hybrid)
S346-b (an ordered state of polymorph S346), Cm: +17.5, +19.2, 21.26, 1.04 (1.76 in the hybrid)
S416 (an ordered state), P63mc: +23.1, +20.5, 21.64, 0.77 (1.46 in the hybrid)
S430 (an ordered state), P1: +23.1, +21.6, 21.12, 1.29 (2.01 in the hybrid)
S579 (an ordered state), Cm: +24.8, +29.8, 21.55, 0.92 (1.64 in the hybrid)
S605 (an ordered state), R3m: +28.1, +31.4, 21.62, 0.87 (1.55 in the hybrid)
S492 (an ordered state of polymorph S416), Pm: +28.2, +25.6, 21.37, 0.77 (1.48 in the hybrid)
S578 (an ordered state), Pbam: +28.4, +29.8, 21.23, 1.51 (2.22 in the hybrid)
A state whose name ends in a letter was picked for DFT after the first search, and isn't in the final list of states.
The hybrid's share of exact exchange is 1/ε∞. For F2-1, F2-37, F2-17, F2-56, F3-1, F3-43, F3-9, F3-48, S233, F1-1, F1-142, F1-4, F1-18, F1-61, F2-32, F1-144, F1-358, S325, F1-SQS, S430, S579, S306, F2-2 and F3-6 it was taken from another low structure's ε∞. Any other ordering takes its framework's.

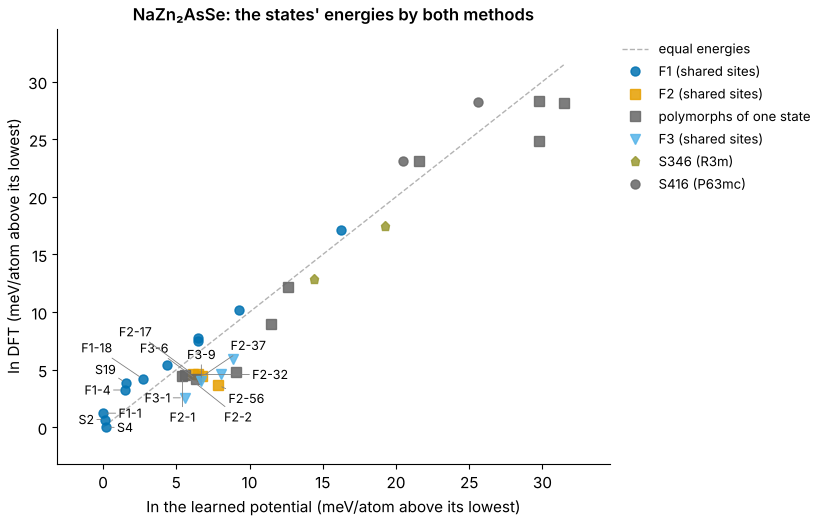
The static energies of the 33 states relaxed in r²SCAN+rVV10 against the learned potential's, by polymorph. DFT puts S4 lowest, and the potential's lowest of these, F1-1, 1.2 meV/atom above it. After a common shift the two differ by 2.1 meV/atom, as a root mean square.

## Each polymorph's properties

Each polymorph has its own properties, averaged over its own orderings and no others. An ordering's share is the potential's, for all the orderings that it stands for, times the Boltzmann factor of what DFT changes in the energy of its cell. Where one ordering's DFT energy is rough, its polymorph keeps the potential's shares, and DFT moves no weight. An error of 1 meV per atom in a large cell is several kT, so DFT's shares can fall on one ordering by chance, and the average under the potential's own shares follows in brackets. The spread is that over the orderings. The polymorphs' properties are for static structures, with no thermal expansion and no shift of the gap by vibrations.

Polymorph F1 at 100 K: S4 82%, S2 15%, F1-1 2.4%. That is 1.4 effective orderings, and DFT moved 79% of the weight.
volume: 21.06 Å³/atom, spread 0.02 (20.97)
r²SCAN+rVV10 gap: 0.876 eV, spread 0.091 (1.320)
r²SCAN+rVV10 direct gap: 0.876 eV, spread 0.093 (1.330)
gap in the hybrid: 1.601 eV, spread 0.098 (2.070)
mean inverse hole mass: 4.40 per electron mass, spread 0.40 (2.48)
mean inverse electron mass: 5.82 per electron mass, spread 0.13 (6.28)
framework's ε∞: 7.14, spread 0.10 (7.33)

Polymorph F1 at 200 K: S4 74%, S2 16%, F1-1 9.0%. That is 1.7 effective orderings, and DFT moved 60% of the weight.
volume: 21.05 Å³/atom, spread 0.04 (20.98)
r²SCAN+rVV10 gap: 0.919 eV, spread 0.175 (1.247)
r²SCAN+rVV10 direct gap: 0.921 eV, spread 0.179 (1.254)
gap in the hybrid: 1.647 eV, spread 0.187 (1.992)
mean inverse hole mass: 4.22 per electron mass, spread 0.75 (2.79)
mean inverse electron mass: 5.86 per electron mass, spread 0.21 (6.07)
framework's ε∞: 7.14, spread 0.11 (7.29), over 90% of the weight

Polymorph F1 at 450 K: S4 28%, F1-18 25%, F1-61 18%, S19 7.9%, F1-1 7.4%. That is 5.2 effective orderings, and DFT moved 28% of the weight.
volume: 20.97 Å³/atom, spread 0.07 (20.95)
r²SCAN+rVV10 gap: 1.166 eV, spread 0.233 (1.290)
r²SCAN+rVV10 direct gap: 1.167 eV, spread 0.234 (1.291)
gap in the hybrid: 1.923 eV, spread 0.255 (2.050)
mean inverse hole mass: 3.48 per electron mass, spread 0.88 (2.94)
mean inverse electron mass: 5.74 per electron mass, spread 0.28 (5.73)
framework's ε∞: 7.19, spread 0.14 (7.33), over 42% of the weight

Polymorph F1 at 600 K: F1-18 29%, F1-61 27%, S4 12%, S19 8.6%, F1-142 6.9%. That is 5.3 effective orderings, and DFT moved 16% of the weight.
volume: 20.95 Å³/atom, spread 0.05 (20.94)
r²SCAN+rVV10 gap: 1.228 eV, spread 0.180 (1.284)
r²SCAN+rVV10 direct gap: 1.228 eV, spread 0.181 (1.285)
gap in the hybrid: 1.997 eV, spread 0.196 (2.052)
mean inverse hole mass: 3.29 per electron mass, spread 0.70 (3.03)
mean inverse electron mass: 5.65 per electron mass, spread 0.26 (5.66)
framework's ε∞: 7.23, spread 0.14 (7.34), over 23% of the weight

Polymorph F1 at 750 K: F1-61 29%, F1-18 26%, F1-144 9.4%, F1-142 9.3%, F1-358 8.4%. That is 5.3 effective orderings, and DFT moved 11% of the weight.
volume: 20.94 Å³/atom, spread 0.04 (20.94)
r²SCAN+rVV10 gap: 1.236 eV, spread 0.151 (1.270)
r²SCAN+rVV10 direct gap: 1.236 eV, spread 0.152 (1.270)
gap in the hybrid: 2.010 eV, spread 0.163 (2.042)
mean inverse hole mass: 3.25 per electron mass, spread 0.58 (3.10)
mean inverse electron mass: 5.61 per electron mass, spread 0.25 (5.62)
framework's ε∞: 7.26, spread 0.14 (7.34), over 15% of the weight

Polymorph F1 at 900 K: F1-61 28%, F1-18 23%, F1-358 13%, F1-144 12%, F1-142 10%. That is 5.5 effective orderings, and DFT moved 8.3% of the weight.
volume: 20.94 Å³/atom, spread 0.04 (20.94)
r²SCAN+rVV10 gap: 1.230 eV, spread 0.139 (1.254)
r²SCAN+rVV10 direct gap: 1.231 eV, spread 0.139 (1.254)
gap in the hybrid: 2.006 eV, spread 0.149 (2.029)
mean inverse hole mass: 3.24 per electron mass, spread 0.51 (3.14)
mean inverse electron mass: 5.60 per electron mass, spread 0.24 (5.61)
framework's ε∞: 7.29, spread 0.14 (7.34), over 11% of the weight

Polymorph F1 at 1050 K: F1-61 27%, F1-18 20%, F1-358 18%, F1-144 14%, F1-142 11%. That is 5.5 effective orderings, and DFT moved 6.7% of the weight.
volume: 20.94 Å³/atom, spread 0.03 (20.94)
r²SCAN+rVV10 gap: 1.222 eV, spread 0.133 (1.240)
r²SCAN+rVV10 direct gap: 1.222 eV, spread 0.133 (1.240)
gap in the hybrid: 1.998 eV, spread 0.143 (2.016)
mean inverse hole mass: 3.24 per electron mass, spread 0.46 (3.18)
mean inverse electron mass: 5.59 per electron mass, spread 0.23 (5.60)
framework's ε∞: 7.30, spread 0.13 (7.35), over 8.4% of the weight

Polymorph F1 at 1200 K: F1-61 25%, F1-358 22%, F1-18 18%, F1-144 16%, F1-142 11%. That is 5.4 effective orderings, and DFT moved 5.5% of the weight.
volume: 20.94 Å³/atom, spread 0.03 (20.94)
r²SCAN+rVV10 gap: 1.212 eV, spread 0.130 (1.228)
r²SCAN+rVV10 direct gap: 1.213 eV, spread 0.130 (1.228)
gap in the hybrid: 1.989 eV, spread 0.140 (2.004)
mean inverse hole mass: 3.25 per electron mass, spread 0.42 (3.20)
mean inverse electron mass: 5.59 per electron mass, spread 0.22 (5.59)
framework's ε∞: 7.31, spread 0.12 (7.35), over 6.9% of the weight

Polymorph F1 at 1500 K: F1-358 30%, F1-61 22%, F1-144 17%, F1-18 14%, F1-142 11%. That is 5.0 effective orderings, and DFT moved 4.0% of the weight.
volume: 20.94 Å³/atom, spread 0.03 (20.94)
r²SCAN+rVV10 gap: 1.197 eV, spread 0.127 (1.208)
r²SCAN+rVV10 direct gap: 1.197 eV, spread 0.127 (1.208)
gap in the hybrid: 1.974 eV, spread 0.138 (1.984)
mean inverse hole mass: 3.27 per electron mass, spread 0.37 (3.24)
mean inverse electron mass: 5.59 per electron mass, spread 0.22 (5.59)
framework's ε∞: 7.32, spread 0.11 (7.35), over 5.0% of the weight

Polymorph F1 at 1800 K: F1-358 35%, F1-61 20%, F1-144 18%, F1-18 12%, F1-142 10%. That is 4.5 effective orderings, and DFT moved 3.2% of the weight.
volume: 20.94 Å³/atom, spread 0.03 (20.94)
r²SCAN+rVV10 gap: 1.185 eV, spread 0.124 (1.194)
r²SCAN+rVV10 direct gap: 1.185 eV, spread 0.124 (1.194)
gap in the hybrid: 1.961 eV, spread 0.136 (1.970)
mean inverse hole mass: 3.29 per electron mass, spread 0.34 (3.26)
mean inverse electron mass: 5.59 per electron mass, spread 0.21 (5.59)
framework's ε∞: 7.33, spread 0.11 (7.35), over 4.0% of the weight

Polymorph F3 at 100 K: F3-1 99%. That is 1.0 effective orderings, and DFT moved 2.1% of the weight.
volume: 21.08 Å³/atom, spread 0.00 (21.08)
r²SCAN+rVV10 gap: 0.796 eV, spread 0.009 (0.798)
r²SCAN+rVV10 direct gap: 0.796 eV, spread 0.009 (0.798)
gap in the hybrid: 1.516 eV, spread 0.009 (1.518)
mean inverse hole mass: 4.06 per electron mass, spread 0.20 (4.01)
mean inverse electron mass: 5.87 per electron mass, spread 0.01 (5.87)

Polymorph F3 at 200 K: F3-1 58%, F3-43 27%, F3-9 15%. That is 2.3 effective orderings, and DFT moved 22% of the weight.
volume: 21.08 Å³/atom, spread 0.01 (21.09)
r²SCAN+rVV10 gap: 0.850 eV, spread 0.065 (0.844)
r²SCAN+rVV10 direct gap: 0.850 eV, spread 0.065 (0.844)
gap in the hybrid: 1.576 eV, spread 0.074 (1.569)
mean inverse hole mass: 2.99 per electron mass, spread 1.29 (2.91)
mean inverse electron mass: 5.80 per electron mass, spread 0.11 (5.84)

Polymorph F3 at 300 K: F3-43 58%, F3-9 19%, F3-1 18%, F3-48 4.1%. That is 2.4 effective orderings, and DFT moved 29% of the weight.
volume: 21.08 Å³/atom, spread 0.02 (21.08)
r²SCAN+rVV10 gap: 0.906 eV, spread 0.055 (0.893)
r²SCAN+rVV10 direct gap: 0.906 eV, spread 0.055 (0.893)
gap in the hybrid: 1.641 eV, spread 0.064 (1.625)
mean inverse hole mass: 1.96 per electron mass, spread 1.01 (2.01)
mean inverse electron mass: 5.70 per electron mass, spread 0.12 (5.76)

Polymorph F3 at 450 K: F3-43 65%, F3-9 16%, F3-48 14%, F3-1 5.6%. That is 2.1 effective orderings, and DFT moved 20% of the weight.
volume: 21.07 Å³/atom, spread 0.02 (21.07)
r²SCAN+rVV10 gap: 0.929 eV, spread 0.038 (0.924)
r²SCAN+rVV10 direct gap: 0.929 eV, spread 0.038 (0.924)
gap in the hybrid: 1.669 eV, spread 0.047 (1.664)
mean inverse hole mass: 1.62 per electron mass, spread 0.60 (1.63)
mean inverse electron mass: 5.65 per electron mass, spread 0.11 (5.68)

Polymorph F3 at 600 K: F3-43 62%, F3-48 23%, F3-9 13%, F3-1 2.8%. That is 2.2 effective orderings, and DFT moved 15% of the weight.
volume: 21.06 Å³/atom, spread 0.03 (21.06)
r²SCAN+rVV10 gap: 0.937 eV, spread 0.032 (0.936)
r²SCAN+rVV10 direct gap: 0.937 eV, spread 0.032 (0.936)
gap in the hybrid: 1.680 eV, spread 0.041 (1.679)
mean inverse hole mass: 1.54 per electron mass, spread 0.43 (1.53)
mean inverse electron mass: 5.63 per electron mass, spread 0.10 (5.64)

Polymorph F3 at 750 K: F3-43 58%, F3-48 30%, F3-9 11%, F3-1 1.8%. That is 2.3 effective orderings, and DFT moved 12% of the weight.
volume: 21.06 Å³/atom, spread 0.03 (21.05)
r²SCAN+rVV10 gap: 0.941 eV, spread 0.029 (0.942)
r²SCAN+rVV10 direct gap: 0.941 eV, spread 0.029 (0.942)
gap in the hybrid: 1.686 eV, spread 0.039 (1.687)
mean inverse hole mass: 1.51 per electron mass, spread 0.35 (1.50)
mean inverse electron mass: 5.61 per electron mass, spread 0.10 (5.61)

Polymorph F3 at 900 K: F3-43 54%, F3-48 35%, F3-9 10%, F3-1 1.3%. That is 2.4 effective orderings, and DFT moved 10% of the weight.
volume: 21.05 Å³/atom, spread 0.03 (21.05)
r²SCAN+rVV10 gap: 0.944 eV, spread 0.027 (0.945)
r²SCAN+rVV10 direct gap: 0.944 eV, spread 0.027 (0.945)
gap in the hybrid: 1.690 eV, spread 0.038 (1.692)
mean inverse hole mass: 1.49 per electron mass, spread 0.30 (1.48)
mean inverse electron mass: 5.60 per electron mass, spread 0.10 (5.60)

Polymorph F3 at 1050 K: F3-43 51%, F3-48 39%, F3-9 8.7%, F3-1 1.0%. That is 2.4 effective orderings, and DFT moved 8.3% of the weight.
volume: 21.05 Å³/atom, spread 0.03 (21.05)
r²SCAN+rVV10 gap: 0.946 eV, spread 0.026 (0.947)
r²SCAN+rVV10 direct gap: 0.946 eV, spread 0.026 (0.947)
gap in the hybrid: 1.694 eV, spread 0.037 (1.696)
mean inverse hole mass: 1.48 per electron mass, spread 0.27 (1.47)
mean inverse electron mass: 5.59 per electron mass, spread 0.10 (5.59)

Polymorph F3 at 1200 K: F3-43 49%, F3-48 43%, F3-9 8.0%. That is 2.4 effective orderings, and DFT moved 7.2% of the weight.
volume: 21.05 Å³/atom, spread 0.03 (21.05)
r²SCAN+rVV10 gap: 0.948 eV, spread 0.025 (0.949)
r²SCAN+rVV10 direct gap: 0.948 eV, spread 0.025 (0.949)
gap in the hybrid: 1.696 eV, spread 0.037 (1.698)
mean inverse hole mass: 1.47 per electron mass, spread 0.25 (1.46)
mean inverse electron mass: 5.59 per electron mass, spread 0.10 (5.59)

Polymorph F3 at 1500 K: F3-48 49%, F3-43 44%, F3-9 6.8%. That is 2.3 effective orderings, and DFT moved 5.6% of the weight.
volume: 21.04 Å³/atom, spread 0.03 (21.04)
r²SCAN+rVV10 gap: 0.951 eV, spread 0.024 (0.952)
r²SCAN+rVV10 direct gap: 0.951 eV, spread 0.024 (0.952)
gap in the hybrid: 1.700 eV, spread 0.036 (1.702)
mean inverse hole mass: 1.45 per electron mass, spread 0.22 (1.45)
mean inverse electron mass: 5.58 per electron mass, spread 0.09 (5.57)

Polymorph F3 at 1800 K: F3-48 55%, F3-43 38%, F3-9 5.8%. That is 2.2 effective orderings, and DFT moved 4.4% of the weight.
volume: 21.04 Å³/atom, spread 0.03 (21.04)
r²SCAN+rVV10 gap: 0.954 eV, spread 0.023 (0.954)
r²SCAN+rVV10 direct gap: 0.954 eV, spread 0.023 (0.954)
gap in the hybrid: 1.705 eV, spread 0.035 (1.706)
mean inverse hole mass: 1.44 per electron mass, spread 0.20 (1.44)
mean inverse electron mass: 5.57 per electron mass, spread 0.09 (5.56)

Polymorph F2 at 100 K: F2-56 86%, F2-17 6.4%, F2-37 4.2%, F2-32 3.1%. That is 1.3 effective orderings, and DFT moved 87% of the weight.
volume: 21.06 Å³/atom, spread 0.05 (21.20)
r²SCAN+rVV10 gap: 0.754 eV, spread 0.013 (0.794)
r²SCAN+rVV10 direct gap: 0.754 eV, spread 0.013 (0.794)
gap in the hybrid: 1.492 eV, spread 0.013 (1.533)
mean inverse hole mass: 2.65 per electron mass, spread 0.22 (2.93)
mean inverse electron mass: 5.21 per electron mass, spread 0.07 (5.28)

Polymorph F2 at 200 K: F2-56 57%, F2-17 18%, F2-37 14%, F2-32 10%. That is 2.6 effective orderings, and DFT moved 57% of the weight.
volume: 21.10 Å³/atom, spread 0.07 (21.19)
r²SCAN+rVV10 gap: 0.764 eV, spread 0.018 (0.789)
r²SCAN+rVV10 direct gap: 0.764 eV, spread 0.019 (0.789)
gap in the hybrid: 1.501 eV, spread 0.019 (1.526)
mean inverse hole mass: 2.82 per electron mass, spread 0.36 (3.03)
mean inverse electron mass: 5.26 per electron mass, spread 0.10 (5.31)

Polymorph F2 at 300 K: F2-56 45%, F2-17 23%, F2-37 18%, F2-32 14%. That is 3.2 effective orderings, and DFT moved 41% of the weight.
volume: 21.12 Å³/atom, spread 0.07 (21.18)
r²SCAN+rVV10 gap: 0.768 eV, spread 0.019 (0.786)
r²SCAN+rVV10 direct gap: 0.768 eV, spread 0.019 (0.786)
gap in the hybrid: 1.504 eV, spread 0.019 (1.522)
mean inverse hole mass: 2.89 per electron mass, spread 0.38 (3.05)
mean inverse electron mass: 5.28 per electron mass, spread 0.11 (5.32)

Polymorph F2 at 450 K: F2-56 37%, F2-17 26%, F2-37 21%, F2-32 16%. That is 3.6 effective orderings, and DFT moved 29% of the weight.
volume: 21.13 Å³/atom, spread 0.07 (21.17)
r²SCAN+rVV10 gap: 0.770 eV, spread 0.019 (0.783)
r²SCAN+rVV10 direct gap: 0.771 eV, spread 0.019 (0.783)
gap in the hybrid: 1.506 eV, spread 0.020 (1.519)
mean inverse hole mass: 2.93 per electron mass, spread 0.39 (3.05)
mean inverse electron mass: 5.30 per electron mass, spread 0.11 (5.33)

Polymorph F2 at 600 K: F2-56 34%, F2-17 28%, F2-37 22%, F2-32 16%. That is 3.8 effective orderings, and DFT moved 22% of the weight.
volume: 21.13 Å³/atom, spread 0.07 (21.17)
r²SCAN+rVV10 gap: 0.772 eV, spread 0.018 (0.781)
r²SCAN+rVV10 direct gap: 0.772 eV, spread 0.019 (0.781)
gap in the hybrid: 1.508 eV, spread 0.020 (1.517)
mean inverse hole mass: 2.95 per electron mass, spread 0.39 (3.05)
mean inverse electron mass: 5.30 per electron mass, spread 0.11 (5.33)

Polymorph F2 at 750 K: F2-56 32%, F2-17 28%, F2-37 23%, F2-32 17%. That is 3.8 effective orderings, and DFT moved 18% of the weight.
volume: 21.13 Å³/atom, spread 0.07 (21.16)
r²SCAN+rVV10 gap: 0.772 eV, spread 0.018 (0.780)
r²SCAN+rVV10 direct gap: 0.772 eV, spread 0.019 (0.780)
gap in the hybrid: 1.508 eV, spread 0.020 (1.516)
mean inverse hole mass: 2.96 per electron mass, spread 0.39 (3.05)
mean inverse electron mass: 5.31 per electron mass, spread 0.11 (5.33)

Polymorph F2 at 900 K: F2-56 31%, F2-17 29%, F2-37 23%, F2-32 17%. That is 3.8 effective orderings, and DFT moved 15% of the weight.
volume: 21.14 Å³/atom, spread 0.07 (21.16)
r²SCAN+rVV10 gap: 0.773 eV, spread 0.018 (0.779)
r²SCAN+rVV10 direct gap: 0.773 eV, spread 0.018 (0.779)
gap in the hybrid: 1.508 eV, spread 0.020 (1.515)
mean inverse hole mass: 2.97 per electron mass, spread 0.39 (3.04)
mean inverse electron mass: 5.31 per electron mass, spread 0.11 (5.33)

Polymorph F2 at 1050 K: F2-56 30%, F2-17 29%, F2-37 23%, F2-32 18%. That is 3.9 effective orderings, and DFT moved 13% of the weight.
volume: 21.14 Å³/atom, spread 0.06 (21.16)
r²SCAN+rVV10 gap: 0.773 eV, spread 0.018 (0.778)
r²SCAN+rVV10 direct gap: 0.773 eV, spread 0.018 (0.779)
gap in the hybrid: 1.509 eV, spread 0.020 (1.514)
mean inverse hole mass: 2.98 per electron mass, spread 0.39 (3.04)
mean inverse electron mass: 5.31 per electron mass, spread 0.11 (5.33)

Polymorph F2 at 1200 K: F2-17 30%, F2-56 29%, F2-37 24%, F2-32 18%. That is 3.9 effective orderings, and DFT moved 12% of the weight.
volume: 21.14 Å³/atom, spread 0.06 (21.16)
r²SCAN+rVV10 gap: 0.773 eV, spread 0.018 (0.778)
r²SCAN+rVV10 direct gap: 0.773 eV, spread 0.018 (0.778)
gap in the hybrid: 1.509 eV, spread 0.019 (1.514)
mean inverse hole mass: 2.98 per electron mass, spread 0.39 (3.03)
mean inverse electron mass: 5.31 per electron mass, spread 0.11 (5.33)

Polymorph F2 at 1500 K: F2-17 30%, F2-56 28%, F2-37 24%, F2-32 18%. That is 3.9 effective orderings, and DFT moved 10% of the weight.
volume: 21.14 Å³/atom, spread 0.06 (21.15)
r²SCAN+rVV10 gap: 0.773 eV, spread 0.018 (0.777)
r²SCAN+rVV10 direct gap: 0.774 eV, spread 0.018 (0.778)
gap in the hybrid: 1.509 eV, spread 0.019 (1.513)
mean inverse hole mass: 2.98 per electron mass, spread 0.39 (3.03)
mean inverse electron mass: 5.31 per electron mass, spread 0.11 (5.32)

Polymorph F2 at 1800 K: F2-17 30%, F2-56 28%, F2-37 24%, F2-32 18%. That is 3.9 effective orderings, and DFT moved 8.0% of the weight.
volume: 21.14 Å³/atom, spread 0.06 (21.15)
r²SCAN+rVV10 gap: 0.774 eV, spread 0.018 (0.777)
r²SCAN+rVV10 direct gap: 0.774 eV, spread 0.018 (0.777)
gap in the hybrid: 1.509 eV, spread 0.019 (1.513)
mean inverse hole mass: 2.99 per electron mass, spread 0.39 (3.03)
mean inverse electron mass: 5.31 per electron mass, spread 0.11 (5.32)

Polymorph F3-6, which is taken as one ordered structure:
volume: 21.12 Å³/atom
r²SCAN+rVV10 gap: 0.724 eV
r²SCAN+rVV10 direct gap: 0.724 eV
gap in the hybrid: 1.439 eV
mean inverse hole mass: 4.14 per electron mass
mean inverse electron mass: 6.69 per electron mass

Polymorph F2-1, which is taken as one ordered structure:
volume: 21.12 Å³/atom
r²SCAN+rVV10 gap: 0.722 eV
r²SCAN+rVV10 direct gap: 0.722 eV
gap in the hybrid: 1.439 eV
mean inverse hole mass: 4.07 per electron mass
mean inverse electron mass: 5.48 per electron mass

Polymorph F2-2, which is taken as one ordered structure:
volume: 21.18 Å³/atom
r²SCAN+rVV10 gap: 0.710 eV
r²SCAN+rVV10 direct gap: 0.710 eV
gap in the hybrid: 1.433 eV
mean inverse hole mass: 2.43 per electron mass
mean inverse electron mass: 5.45 per electron mass

Polymorph S233, which is taken as one ordered structure:
volume: 21.18 Å³/atom
r²SCAN+rVV10 gap: 1.008 eV
r²SCAN+rVV10 direct gap: 1.008 eV
gap in the hybrid: 1.731 eV
mean inverse hole mass: 2.89 per electron mass
mean inverse electron mass: 6.97 per electron mass

Polymorph S306, which is taken as one ordered structure:
volume: 21.21 Å³/atom
r²SCAN+rVV10 gap: 0.862 eV
r²SCAN+rVV10 direct gap: 0.862 eV
gap in the hybrid: 1.590 eV
mean inverse hole mass: 4.26 per electron mass
mean inverse electron mass: 5.77 per electron mass

Polymorph S325, which is taken as one ordered structure:
volume: 21.26 Å³/atom
r²SCAN+rVV10 gap: 0.803 eV
r²SCAN+rVV10 direct gap: 0.803 eV
gap in the hybrid: 1.526 eV
mean inverse hole mass: 4.15 per electron mass
mean inverse electron mass: 5.87 per electron mass

Polymorph S346, which is taken as one ordered structure, from its state S346-a:
volume: 21.30 Å³/atom
r²SCAN+rVV10 gap: 0.885 eV
r²SCAN+rVV10 direct gap: 0.888 eV
gap in the hybrid: 1.605 eV
mean inverse hole mass: 4.17 per electron mass
mean inverse electron mass: 6.59 per electron mass
framework's ε∞: 7.08

Polymorph S416, which is taken as one ordered structure:
volume: 21.64 Å³/atom
r²SCAN+rVV10 gap: 0.766 eV
r²SCAN+rVV10 direct gap: 0.766 eV
gap in the hybrid: 1.459 eV
mean inverse hole mass: 3.56 per electron mass
mean inverse electron mass: 6.26 per electron mass
framework's ε∞: 7.24

Polymorph S430, which is taken as one ordered structure:
volume: 21.12 Å³/atom
r²SCAN+rVV10 gap: 1.288 eV
r²SCAN+rVV10 direct gap: 1.288 eV
gap in the hybrid: 2.015 eV
mean inverse hole mass: 2.93 per electron mass
mean inverse electron mass: 7.09 per electron mass

Polymorph S579, which is taken as one ordered structure:
volume: 21.55 Å³/atom
r²SCAN+rVV10 gap: 0.920 eV
r²SCAN+rVV10 direct gap: 0.923 eV
gap in the hybrid: 1.635 eV
mean inverse hole mass: 4.25 per electron mass
mean inverse electron mass: 7.23 per electron mass

Polymorph S605, which is taken as one ordered structure:
volume: 21.62 Å³/atom
r²SCAN+rVV10 gap: 0.874 eV
r²SCAN+rVV10 direct gap: 0.919 eV
gap in the hybrid: 1.550 eV
mean inverse hole mass: 4.34 per electron mass
mean inverse electron mass: 7.46 per electron mass
framework's ε∞: 7.42

Polymorph S578, which is taken as one ordered structure:
volume: 21.23 Å³/atom
r²SCAN+rVV10 gap: 1.512 eV
r²SCAN+rVV10 direct gap: 1.512 eV
gap in the hybrid: 2.219 eV
mean inverse hole mass: 2.17 per electron mass
mean inverse electron mass: 7.65 per electron mass
framework's ε∞: 7.58

The average r²SCAN+rVV10 gap of polymorph F1 at 900 K, as each ordering's share times its value:
F1-61: 0.2850 × 1.249 = 0.3559
F1-18: 0.2287 × 1.378 = 0.3151
F1-358: 0.1329 × 1.060 = 0.1409
F1-144: 0.1236 × 1.278 = 0.1580
F1-142: 0.1046 × 1.073 = 0.1123
S19: 0.0645 × 1.329 = 0.0857
S4: 0.0349 × 0.866 = 0.0302
F1-1: 0.0128 × 1.451 = 0.0185
S2: 0.0084 × 0.841 = 0.0071
F1-4: 0.0045 × 1.490 = 0.0067
The sum is 1.2304 over shares of 1.0000, which gives 1.230 eV.

The average r²SCAN+rVV10 gap of polymorph F2 at 300 K, as each ordering's share times its value:
F2-56: 0.4491 × 0.750 = 0.3366
F2-17: 0.2327 × 0.797 = 0.1855
F2-37: 0.1816 × 0.771 = 0.1401
F2-32: 0.1366 × 0.774 = 0.1058
The sum is 0.7680 over shares of 1.0000, which gives 0.768 eV.

The average r²SCAN+rVV10 gap of polymorph F2 at 900 K, as each ordering's share times its value:
F2-56: 0.3067 × 0.750 = 0.2299
F2-17: 0.2894 × 0.797 = 0.2307
F2-37: 0.2307 × 0.771 = 0.1780
F2-32: 0.1733 × 0.774 = 0.1342
The sum is 0.7727 over shares of 1.0001, which gives 0.773 eV.

The average r²SCAN+rVV10 gap of polymorph F3 at 300 K, as each ordering's share times its value:
F3-43: 0.5819 × 0.939 = 0.5462
F3-9: 0.1935 × 0.899 = 0.1739
F3-1: 0.1834 × 0.796 = 0.1459
F3-48: 0.0413 × 0.971 = 0.0401
The sum is 0.9062 over shares of 1.0001, which gives 0.906 eV.

The average r²SCAN+rVV10 gap of polymorph F3 at 900 K, as each ordering's share times its value:
F3-43: 0.5416 × 0.939 = 0.5084
F3-48: 0.3499 × 0.971 = 0.3397
F3-9: 0.0957 × 0.899 = 0.0860
F3-1: 0.0128 × 0.796 = 0.0102
The sum is 0.9443 over shares of 1.0000, which gives 0.944 eV.

The mean density of states of polymorph F1 at 300 K, per eV and atom, every 0.2 eV from -8 eV, with each ordering's valence top or Fermi level at 0:
0.00 0.22 3.26 6.26 5.59 3.07 1.33 0.26 0.01 0.00 0.00 0.08 0.31 0.32 0.67 0.55 0.53 0.51 0.26 0.26 0.21 0.13 0.33 0.41 0.63 0.67 0.73 0.42 0.46 0.41 0.62 0.64 0.84 0.65 0.45 0.34 0.14 0.13 0.17 0.08 0.05 0.00 0.00 0.00 0.01 0.00 0.02 0.01 0.02 0.12 0.17 0.29 0.49 0.39 0.50 0.59 0.62 0.40 0.46 0.44 0.64 0.53 0.45 0.50 0.42 0.47 0.44 0.55 0.65 0.54 0.64

The mean density of states of polymorph F1 at 900 K, per eV and atom, every 0.2 eV from -8 eV, with each ordering's valence top or Fermi level at 0:
0.01 0.36 1.86 4.42 5.72 4.60 2.50 0.52 0.02 0.00 0.01 0.09 0.20 0.36 0.50 0.58 0.59 0.50 0.39 0.28 0.18 0.18 0.32 0.40 0.49 0.57 0.57 0.51 0.54 0.52 0.50 0.54 0.63 0.62 0.52 0.42 0.35 0.30 0.20 0.08 0.05 0.00 0.00 0.00 0.00 0.00 0.01 0.02 0.02 0.04 0.10 0.23 0.36 0.49 0.49 0.51 0.56 0.53 0.49 0.44 0.50 0.48 0.50 0.52 0.51 0.50 0.54 0.60 0.56 0.52 0.58

The mean density of states of polymorph F2 at 300 K, per eV and atom, every 0.2 eV from -8 eV, with each ordering's valence top or Fermi level at 0:
0.06 1.52 5.32 6.35 4.41 1.93 0.40 0.02 0.00 0.00 0.03 0.19 0.34 0.47 0.63 0.59 0.48 0.37 0.22 0.24 0.17 0.21 0.38 0.53 0.60 0.65 0.66 0.53 0.38 0.50 0.71 0.79 0.83 0.57 0.38 0.21 0.08 0.08 0.11 0.06 0.03 0.00 0.00 0.00 0.01 0.01 0.01 0.02 0.07 0.15 0.30 0.36 0.45 0.52 0.54 0.56 0.52 0.46 0.49 0.49 0.53 0.44 0.40 0.41 0.50 0.53 0.47

The mean density of states of polymorph F2 at 900 K, per eV and atom, every 0.2 eV from -8 eV, with each ordering's valence top or Fermi level at 0:
0.06 1.42 5.23 6.39 4.48 1.98 0.42 0.02 0.00 0.00 0.03 0.19 0.33 0.46 0.64 0.58 0.48 0.39 0.23 0.24 0.16 0.21 0.38 0.51 0.61 0.67 0.64 0.52 0.39 0.50 0.72 0.78 0.83 0.58 0.40 0.20 0.06 0.09 0.11 0.06 0.03 0.00 0.00 0.00 0.01 0.01 0.01 0.02 0.07 0.15 0.30 0.36 0.45 0.50 0.54 0.58 0.52 0.45 0.48 0.49 0.55 0.45 0.41 0.43 0.48 0.52 0.45

The mean density of states of polymorph F3 at 300 K, per eV and atom, every 0.2 eV from -8 eV, with each ordering's valence top or Fermi level at 0:
0.06 1.24 3.96 5.45 5.02 3.13 1.01 0.11 0.00 0.00 0.04 0.15 0.27 0.44 0.60 0.58 0.53 0.31 0.27 0.27 0.15 0.21 0.35 0.44 0.57 0.63 0.55 0.57 0.56 0.47 0.59 0.82 0.80 0.63 0.43 0.28 0.24 0.11 0.07 0.05 0.03 0.00 0.00 0.00 0.00 0.00 0.01 0.02 0.04 0.15 0.26 0.38 0.44 0.51 0.49 0.49 0.57 0.46 0.46 0.44 0.41 0.45 0.40 0.41 0.48 0.53 0.59 0.56 0.55

The mean density of states of polymorph F3 at 900 K, per eV and atom, every 0.2 eV from -8 eV, with each ordering's valence top or Fermi level at 0:
0.09 1.42 3.71 4.98 5.03 3.41 1.21 0.14 0.00 0.00 0.05 0.16 0.25 0.41 0.62 0.58 0.52 0.27 0.31 0.34 0.11 0.20 0.34 0.45 0.57 0.59 0.51 0.55 0.62 0.50 0.54 0.76 0.79 0.65 0.47 0.34 0.27 0.11 0.06 0.06 0.02 0.00 0.00 0.00 0.00 0.01 0.01 0.01 0.04 0.14 0.26 0.38 0.44 0.50 0.50 0.47 0.54 0.45 0.49 0.46 0.43 0.43 0.39 0.40 0.50 0.56 0.57 0.58 0.55

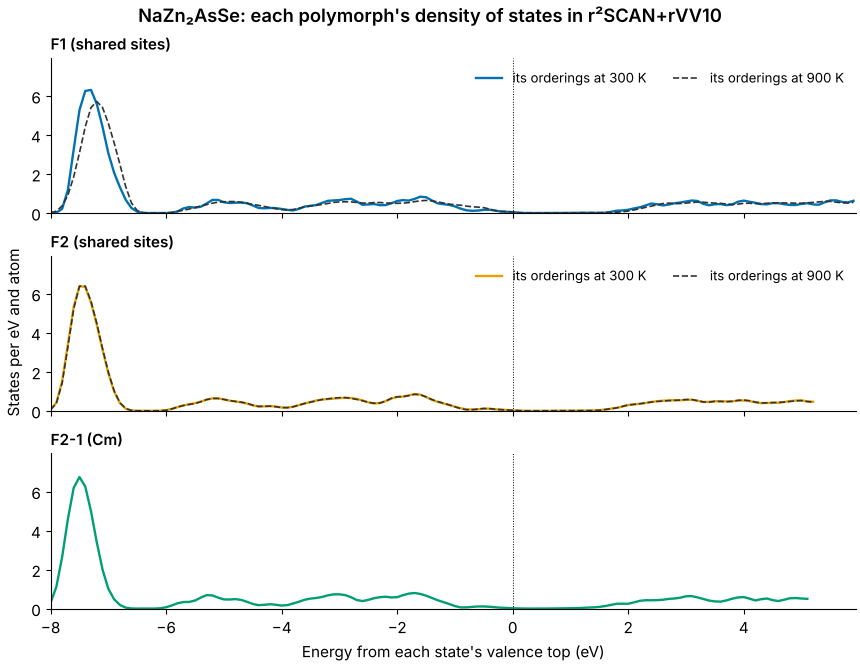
The density of states of F1, F2 and F2-1, the lowest 3 polymorphs in the potential at 300 K that have DFT. F1 and F2 are each averaged over its own static orderings, as weighted at 300 and 900 K. Each state's valence top is put at 0, and each is smeared by 0.1 eV.
